# Powder patterns and thermal motion: Sr5Ge2Cl2, polymorph S1

DFT here is VASP in r²SCAN+rVV10.

The nominal charges in Sr5Ge2Cl2 are Sr +2, Ge -4 and Cl -1.

The phonons here are calculated in the learned interatomic potential that was used for the structure search.

A powder pattern is how a laboratory would recognise the phase. The lines' places follow from the cell by Bragg's law, λ = 2d sin θ, and their strengths from the structure factor F = Σ f·exp(−2π² g·U·g)·exp(2πi g·r), summed over the atoms. Here g is the reciprocal vector of length 1/d, r an atom's place, U its tensor of mean square displacements, and f its scattering strength. For X-rays f starts at the atomic number and falls with sin θ/λ, and for neutrons it's a fixed length, which doesn't grow with the atomic number. Both come from standard tables for neutral, natural atoms. The wavelength is set to λ = 1.5406 Å (copper Kα₁) throughout.

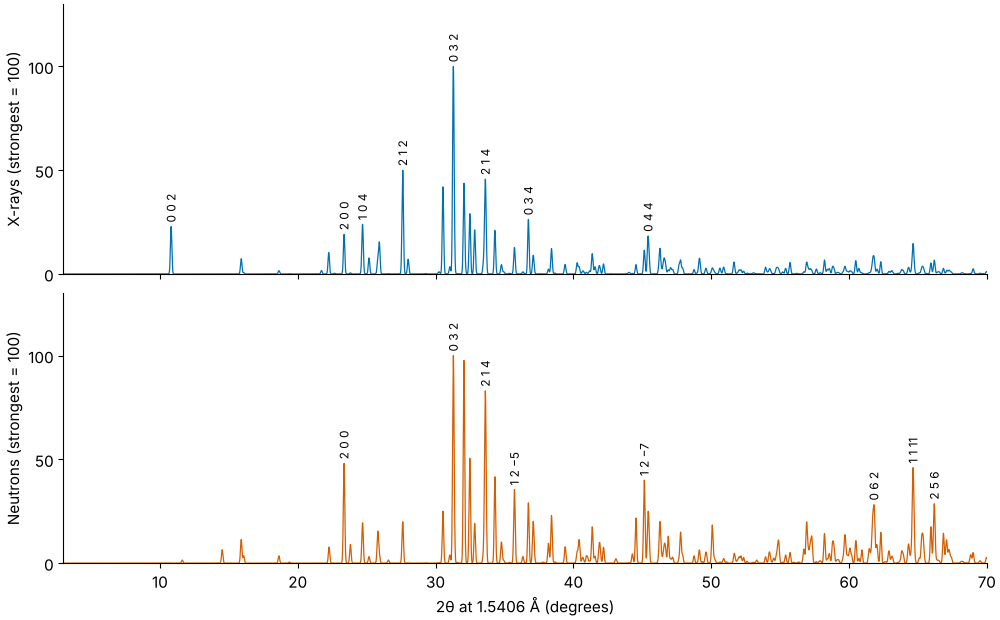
The calculated powder pattern of S1, for X-rays (top) and neutrons (bottom). Lines are given a full width of 0.12°, and some strong peaks are labelled, in the conventional cell of S1, by the reflection that adds the most at their top.

## Polymorph S1

DFT's static cell, in P2_1/c, has a = 7.562, b = 9.083 and c = 16.224 Å, with α = 90.0°, β = 90.1° and γ = 90.0°. The thermal strain comes from the learned potential's phonons in twelve strained cells. To first order it is the elastic compliance times Σ E·γ/V, where E is a mode's energy with its zero-point part, γ its Grüneisen tensor and V the volume. At 300 K that gives 0.60%, 0.73% and 0.78% along a, b and c. The cell then has a = 7.608, b = 9.149 and c = 16.351 Å, with α = 90.0°, β = 90.1° and γ = 90.0°, which is 2.1% larger in volume. The fractional coordinates are left as DFT's.

### Thermal motion

An atom of mass m has U = Σ E·e·e*/(m·ω²), averaged over the mesh's wave vectors and summed over the branches, where E is a mode's energy with its zero-point part and e the atom's part of its eigenvector. These come from the learned potential's harmonic phonons, on a mesh of 10×8×4. A finite mesh misses a little of the longest waves' motion. At 300 K the distinct sites have the following, in Å², with B = 8π²U for the mean.

| Element and Wyckoff letter | x | y | z | Least U | Middle | Greatest | Mean U | B |
| --- | --- | --- | --- | --- | --- | --- | --- | --- |
| Cl e | 0.2924 | 0.3289 | 0.2041 | 0.0126 | 0.0132 | 0.0274 | 0.0177 | 1.40 |
| Cl e | 0.2909 | 0.8286 | 0.7960 | 0.0126 | 0.0132 | 0.0274 | 0.0177 | 1.40 |
| Ge e | 0.2335 | 0.4450 | 0.9331 | 0.0086 | 0.0110 | 0.0187 | 0.0128 | 1.01 |
| Ge e | 0.2337 | 0.9448 | 0.0666 | 0.0086 | 0.0110 | 0.0186 | 0.0128 | 1.01 |
| Sr e | 0.8012 | 0.1136 | 0.3833 | 0.0091 | 0.0134 | 0.0373 | 0.0199 | 1.57 |
| Sr e | 0.7997 | 0.6133 | 0.6166 | 0.0091 | 0.0135 | 0.0369 | 0.0198 | 1.56 |
| Sr e | 0.9994 | 0.7502 | 0.9249 | 0.0114 | 0.0147 | 0.0149 | 0.0137 | 1.08 |
| Sr e | 0.5005 | 0.2509 | 0.0429 | 0.0104 | 0.0156 | 0.0210 | 0.0157 | 1.24 |
| Sr e | 0.3446 | 0.5001 | 0.7500 | 0.0115 | 0.0148 | 0.0182 | 0.0148 | 1.17 |

| T (K) | Mean U of Cl | Mean U of Ge | Mean U of Sr |
| --- | --- | --- | --- |
| 0 | 0.0039 | 0.0022 | 0.0024 |
| 100 | 0.0069 | 0.0047 | 0.0060 |
| 200 | 0.0121 | 0.0087 | 0.0113 |
| 300 | 0.0177 | 0.0128 | 0.0168 |
| 400 | 0.0234 | 0.0169 | 0.0223 |
| 600 | 0.0349 | 0.0252 | 0.0333 |
| 900 | 0.0522 | 0.0378 | 0.0499 |

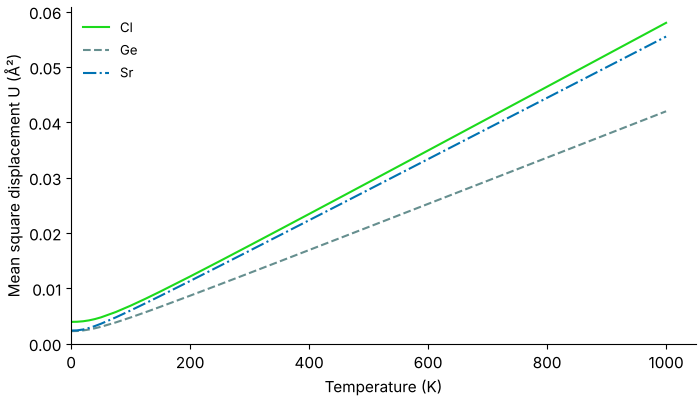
The harmonic mean square displacement along one direction in S1, averaged over directions and over each element's atoms. What remains at 0 K is zero-point motion.

### The strongest X-ray line, worked through

For 0 3 2, d = 2.8574 Å, so 2θ = 31.28° and sin θ/λ = 0.1750 per Å. Each element's sum is over its atoms in the calculated cell of 36, and holds their phases and thermal factors.

| Element | f (electrons) | Sum, real part | Imaginary part |
| --- | --- | --- | --- |
| Cl | 12.77 | 0.364 | 0.000 |
| Ge | 26.49 | 5.017 | 0.000 |
| Sr | 31.07 | 11.621 | 0.000 |

Adding f times each sum gives |F| = 498.7 electrons. The line's strength is |F|² times the number of equivalent reflections, 4, times the Lorentz and polarisation factor (1 + cos²2θ)/(sin²θ·cos θ) = 24.7. Neutrons have the same form without the factor 1 + cos²2θ.

### Lines

From 2θ = 3.1° to 70°, 308 distinct reflections reach 1% of the strongest for X-rays or for neutrons. These are the 150 strongest. Reflections that overlap are listed apart.

| h k l | d (Å) | 2θ (°) | Equivalents | X-ray F (electrons) | X-ray strength (strongest = 100) | Neutron F (fm) | Neutron strength (strongest = 100) |
| --- | --- | --- | --- | --- | --- | --- | --- |
| 0 0 2 | 8.1754 | 10.81 | 2 | 151.0 | 41.2 | 2.0 | 0.1 |
| 0 1 2 | 6.0963 | 14.52 | 4 | 2.1 | 0.0 | 20.6 | 11.8 |
| 1 0 −2 | 5.5744 | 15.89 | 2 | 90.7 | 6.8 | 30.4 | 10.7 |
| 1 0 2 | 5.5646 | 15.91 | 2 | 91.7 | 6.9 | 30.7 | 10.9 |
| 0 2 2 | 3.9922 | 22.25 | 4 | 146.0 | 17.6 | 1.7 | 0.0 |
| 1 1 −3 | 3.9904 | 22.26 | 4 | 25.3 | 0.5 | 24.9 | 7.5 |
| 1 1 3 | 3.9850 | 22.29 | 4 | 27.2 | 0.6 | 24.7 | 7.3 |
| 2 0 0 | 3.8040 | 23.37 | 2 | 301.0 | 33.8 | 124.4 | 84.7 |
| 0 1 4 | 3.7322 | 23.82 | 4 | 36.5 | 1.0 | 39.4 | 16.4 |
| 1 0 −4 | 3.6035 | 24.69 | 2 | 263.6 | 23.1 | 62.1 | 19.0 |
| 1 0 4 | 3.5982 | 24.72 | 2 | 263.1 | 22.9 | 62.2 | 19.0 |
| 1 2 −2 | 3.5363 | 25.16 | 4 | 104.5 | 7.0 | 17.5 | 2.9 |
| 1 2 2 | 3.5338 | 25.18 | 4 | 106.1 | 7.2 | 17.7 | 3.0 |
| 2 0 −2 | 3.4512 | 25.79 | 2 | 147.3 | 6.6 | 57.4 | 14.9 |
| 2 0 2 | 3.4466 | 25.83 | 2 | 142.2 | 6.1 | 56.7 | 14.5 |
| 2 1 −1 | 3.4353 | 25.92 | 4 | 151.1 | 13.7 | 19.9 | 3.5 |
| 2 1 1 | 3.4330 | 25.93 | 4 | 147.8 | 13.1 | 19.1 | 3.3 |
| 2 1 −2 | 3.2291 | 27.60 | 4 | 299.3 | 47.1 | 48.5 | 18.7 |
| 2 1 2 | 3.2253 | 27.63 | 4 | 302.8 | 48.0 | 49.9 | 19.8 |
| 1 2 −3 | 3.1840 | 28.00 | 4 | 115.5 | 6.8 | 3.0 | 0.1 |
| 1 2 3 | 3.1813 | 28.03 | 4 | 112.0 | 6.4 | 3.5 | 0.1 |
| 2 2 0 | 2.9249 | 30.54 | 4 | 422.8 | 75.7 | 83.5 | 45.8 |
| 0 3 2 | 2.8574 | 31.28 | 4 | 498.7 | 100.0 | 126.1 | 100.0 |
| 1 1 −5 | 2.8561 | 31.29 | 4 | 347.0 | 48.4 | 89.4 | 50.2 |
| 1 1 5 | 2.8528 | 31.33 | 4 | 344.9 | 47.7 | 88.7 | 49.3 |
| 1 3 −1 | 2.7896 | 32.06 | 4 | 310.1 | 36.7 | 121.6 | 88.7 |
| 1 3 1 | 2.7890 | 32.07 | 4 | 313.8 | 37.5 | 122.5 | 90.1 |
| 2 2 −2 | 2.7551 | 32.47 | 4 | 272.3 | 27.5 | 91.0 | 48.5 |
| 2 2 2 | 2.7528 | 32.50 | 4 | 269.9 | 27.0 | 90.6 | 48.0 |
| 0 0 6 | 2.7251 | 32.84 | 2 | 459.8 | 38.3 | 110.6 | 35.1 |
| 2 1 −4 | 2.6662 | 33.59 | 4 | 371.4 | 47.6 | 126.7 | 88.4 |
| 2 1 4 | 2.6619 | 33.64 | 4 | 373.4 | 47.9 | 126.9 | 88.3 |
| 0 1 6 | 2.6118 | 34.31 | 4 | 339.3 | 37.9 | 120.2 | 76.4 |
| 2 2 −3 | 2.5787 | 34.76 | 4 | 117.7 | 4.4 | 44.4 | 10.2 |
| 2 2 3 | 2.5758 | 34.80 | 4 | 116.2 | 4.3 | 43.9 | 9.9 |
| 1 2 −5 | 2.5124 | 35.71 | 4 | 198.3 | 11.9 | 82.3 | 33.3 |
| 1 2 5 | 2.5101 | 35.74 | 4 | 196.5 | 11.6 | 81.8 | 32.9 |
| 0 3 4 | 2.4444 | 36.74 | 4 | 409.1 | 47.4 | 106.9 | 53.3 |
| 3 0 −2 | 2.4233 | 37.07 | 2 | 244.3 | 8.3 | 90.3 | 18.7 |
| 3 0 2 | 2.4209 | 37.11 | 2 | 251.6 | 8.8 | 92.6 | 19.7 |
| 2 3 −1 | 2.3550 | 38.18 | 4 | 87.7 | 2.0 | 44.5 | 8.6 |
| 2 3 1 | 2.3543 | 38.20 | 4 | 91.9 | 2.2 | 45.7 | 9.1 |
| 3 1 −2 | 2.3426 | 38.40 | 4 | 188.4 | 9.1 | 63.5 | 17.4 |
| 0 2 6 | 2.3412 | 38.42 | 4 | 140.9 | 5.1 | 48.8 | 10.2 |
| 3 1 2 | 2.3404 | 38.43 | 4 | 186.6 | 8.9 | 62.3 | 16.7 |
| 2 3 −2 | 2.2853 | 39.40 | 4 | 124.3 | 3.8 | 42.6 | 7.5 |
| 2 3 2 | 2.2840 | 39.42 | 4 | 121.7 | 3.6 | 42.1 | 7.3 |
| 1 2 −6 | 2.2386 | 40.25 | 4 | 148.9 | 5.1 | 36.3 | 5.2 |
| 1 2 6 | 2.2367 | 40.29 | 4 | 146.5 | 5.0 | 35.4 | 5.0 |
| 3 1 −3 | 2.2314 | 40.39 | 4 | 124.3 | 3.5 | 54.7 | 11.8 |
| 3 1 3 | 2.2285 | 40.44 | 4 | 123.9 | 3.5 | 55.0 | 11.9 |
| 0 4 2 | 2.2028 | 40.94 | 4 | 76.1 | 1.3 | 37.9 | 5.5 |
| 2 3 −3 | 2.1816 | 41.35 | 4 | 200.3 | 8.7 | 66.8 | 16.8 |
| 2 3 3 | 2.1798 | 41.39 | 4 | 198.8 | 8.6 | 66.8 | 16.8 |
| 3 0 −4 | 2.1567 | 41.85 | 2 | 208.9 | 4.6 | 65.4 | 7.9 |
| 3 0 4 | 2.1533 | 41.92 | 2 | 208.8 | 4.6 | 66.4 | 8.1 |
| 1 3 −5 | 2.1410 | 42.17 | 4 | 123.6 | 3.2 | 43.8 | 7.0 |
| 1 3 5 | 2.1396 | 42.20 | 4 | 125.7 | 3.3 | 44.8 | 7.3 |
| 0 0 8 | 2.0439 | 44.28 | 2 | 75.2 | 0.5 | 70.0 | 8.2 |
| 1 4 −3 | 2.0328 | 44.53 | 4 | 140.3 | 3.6 | 75.1 | 18.7 |
| 1 4 3 | 2.0321 | 44.55 | 4 | 144.2 | 3.8 | 75.8 | 19.0 |
| 1 2 −7 | 2.0075 | 45.13 | 4 | 248.8 | 11.1 | 110.2 | 39.3 |
| 1 2 7 | 2.0059 | 45.17 | 4 | 249.2 | 11.1 | 110.5 | 39.4 |
| 0 4 4 | 1.9961 | 45.40 | 4 | 301.6 | 16.1 | 67.5 | 14.6 |
| 2 2 −6 | 1.9952 | 45.42 | 4 | 265.4 | 12.4 | 81.0 | 21.0 |
| 2 2 6 | 1.9925 | 45.49 | 4 | 266.6 | 12.5 | 81.0 | 20.9 |
| 2 4 0 | 1.9603 | 46.28 | 4 | 315.9 | 16.9 | 94.2 | 27.5 |
| 3 1 −5 | 1.9592 | 46.30 | 4 | 151.7 | 3.9 | 49.2 | 7.5 |
| 3 1 5 | 1.9560 | 46.38 | 4 | 148.9 | 3.7 | 48.0 | 7.1 |
| 3 2 −4 | 1.9508 | 46.52 | 4 | 195.4 | 6.4 | 42.7 | 5.6 |
| 3 2 4 | 1.9482 | 46.58 | 4 | 194.4 | 6.3 | 41.9 | 5.4 |
| 2 1 −7 | 1.9465 | 46.62 | 4 | 191.4 | 6.1 | 54.7 | 9.2 |
| 2 1 7 | 1.9436 | 46.70 | 4 | 191.5 | 6.1 | 54.7 | 9.1 |
| 3 3 −1 | 1.9365 | 46.88 | 4 | 106.2 | 1.9 | 63.5 | 12.2 |
| 3 3 1 | 1.9359 | 46.89 | 4 | 101.3 | 1.7 | 62.6 | 11.8 |
| 4 0 0 | 1.9020 | 47.78 | 2 | 378.3 | 11.3 | 135.5 | 26.9 |
| 0 2 8 | 1.8661 | 48.76 | 4 | 159.1 | 3.8 | 47.8 | 6.5 |
| 4 0 −2 | 1.8532 | 49.12 | 2 | 298.9 | 6.6 | 67.4 | 6.4 |
| 4 0 2 | 1.8518 | 49.16 | 2 | 295.5 | 6.4 | 66.1 | 6.1 |
| 3 2 −5 | 1.8369 | 49.59 | 4 | 82.6 | 1.0 | 45.4 | 5.7 |
| 3 2 5 | 1.8343 | 49.66 | 4 | 86.7 | 1.1 | 46.3 | 5.9 |
| 1 4 −5 | 1.8204 | 50.07 | 4 | 104.4 | 1.5 | 80.4 | 17.5 |
| 1 4 5 | 1.8195 | 50.09 | 4 | 99.7 | 1.4 | 79.1 | 16.9 |
| 4 2 0 | 1.7562 | 52.03 | 4 | 161.4 | 3.4 | 45.2 | 5.2 |
| 0 4 6 | 1.7520 | 52.17 | 4 | 165.2 | 3.5 | 49.6 | 6.2 |
| 3 4 0 | 1.6985 | 53.94 | 4 | 204.8 | 5.0 | 39.9 | 3.8 |
| 4 2 −3 | 1.6724 | 54.85 | 4 | 145.1 | 2.4 | 67.1 | 10.5 |
| 4 2 3 | 1.6708 | 54.91 | 4 | 137.2 | 2.2 | 64.1 | 9.6 |
| 1 2 −9 | 1.6489 | 55.70 | 4 | 220.4 | 5.4 | 47.4 | 5.1 |
| 1 2 9 | 1.6478 | 55.74 | 4 | 222.1 | 5.5 | 47.5 | 5.1 |
| 3 4 −3 | 1.6221 | 56.70 | 4 | 95.7 | 1.0 | 55.3 | 6.8 |
| 3 4 3 | 1.6211 | 56.74 | 4 | 91.7 | 0.9 | 53.6 | 6.4 |
| 2 5 −2 | 1.6167 | 56.91 | 4 | 200.4 | 4.2 | 85.3 | 16.0 |
| 2 5 2 | 1.6162 | 56.93 | 4 | 200.9 | 4.3 | 84.8 | 15.8 |
| 2 1 −9 | 1.6148 | 56.98 | 4 | 144.8 | 2.2 | 51.8 | 5.9 |
| 2 1 9 | 1.6126 | 57.07 | 4 | 144.3 | 2.2 | 51.8 | 5.9 |
| 3 2 −7 | 1.6096 | 57.18 | 4 | 166.9 | 2.9 | 80.8 | 14.3 |
| 3 2 7 | 1.6072 | 57.28 | 4 | 162.5 | 2.8 | 79.9 | 13.9 |
| 4 3 −1 | 1.6063 | 57.31 | 4 | 45.0 | 0.2 | 49.8 | 5.4 |
| 4 3 1 | 1.6058 | 57.33 | 4 | 45.8 | 0.2 | 50.5 | 5.5 |
| 4 3 −2 | 1.5838 | 58.21 | 4 | 251.2 | 6.3 | 80.2 | 13.7 |
| 4 3 2 | 1.5829 | 58.24 | 4 | 254.9 | 6.5 | 81.4 | 14.1 |
| 3 1 −8 | 1.5691 | 58.80 | 4 | 193.5 | 3.7 | 76.1 | 12.1 |
| 3 1 8 | 1.5665 | 58.91 | 4 | 197.6 | 3.8 | 78.0 | 12.7 |
| 4 3 −3 | 1.5481 | 59.68 | 4 | 184.8 | 3.2 | 80.2 | 13.2 |
| 4 3 3 | 1.5468 | 59.73 | 4 | 190.3 | 3.4 | 83.0 | 14.1 |
| 0 2 10 | 1.5397 | 60.04 | 4 | 92.3 | 0.8 | 58.7 | 7.0 |
| 4 1 −6 | 1.5387 | 60.08 | 4 | 146.3 | 2.0 | 58.8 | 7.0 |
| 4 1 6 | 1.5363 | 60.19 | 4 | 143.7 | 1.9 | 58.1 | 6.8 |
| 2 5 −4 | 1.5297 | 60.47 | 4 | 258.5 | 6.2 | 57.7 | 6.7 |
| 2 5 4 | 1.5289 | 60.51 | 4 | 257.3 | 6.1 | 57.7 | 6.7 |
| 0 5 6 | 1.5192 | 60.94 | 4 | 101.0 | 0.9 | 76.6 | 11.7 |
| 3 4 −5 | 1.5081 | 61.43 | 4 | 84.8 | 0.6 | 62.6 | 7.7 |
| 3 4 5 | 1.5066 | 61.50 | 4 | 89.3 | 0.7 | 63.7 | 8.0 |
| 3 2 −8 | 1.5042 | 61.61 | 4 | 141.3 | 1.8 | 56.2 | 6.2 |
| 4 3 −4 | 1.5019 | 61.71 | 4 | 283.9 | 7.1 | 90.2 | 15.9 |
| 3 2 8 | 1.5019 | 61.71 | 4 | 139.6 | 1.7 | 55.4 | 6.0 |
| 4 3 4 | 1.5003 | 61.78 | 4 | 284.9 | 7.1 | 90.5 | 15.9 |
| 0 6 2 | 1.4990 | 61.84 | 4 | 320.6 | 9.0 | 137.7 | 36.8 |
| 5 0 2 | 1.4954 | 62.01 | 2 | 101.7 | 0.5 | 70.4 | 4.8 |
| 1 6 −1 | 1.4890 | 62.31 | 4 | 240.1 | 5.0 | 83.7 | 13.5 |
| 1 6 1 | 1.4889 | 62.31 | 4 | 239.0 | 4.9 | 83.5 | 13.4 |
| 5 1 −2 | 1.4768 | 62.88 | 4 | 111.5 | 1.1 | 55.1 | 5.8 |
| 5 1 2 | 1.4758 | 62.92 | 4 | 110.0 | 1.0 | 53.2 | 5.4 |
| 4 1 −7 | 1.4573 | 63.82 | 4 | 179.6 | 2.6 | 61.7 | 7.1 |
| 4 1 7 | 1.4549 | 63.94 | 4 | 180.7 | 2.7 | 61.4 | 7.0 |
| 5 1 −3 | 1.4477 | 64.29 | 4 | 194.8 | 3.1 | 71.2 | 9.3 |
| 5 1 3 | 1.4465 | 64.35 | 4 | 194.3 | 3.0 | 71.2 | 9.3 |
| 5 2 0 | 1.4438 | 64.49 | 4 | 88.8 | 0.6 | 54.6 | 5.4 |
| 3 4 −6 | 1.4422 | 64.57 | 4 | 191.1 | 2.9 | 57.2 | 6.0 |
| 1 1 −11 | 1.4411 | 64.62 | 4 | 358.1 | 10.2 | 141.2 | 36.3 |
| 3 4 6 | 1.4407 | 64.64 | 4 | 193.4 | 3.0 | 57.7 | 6.1 |
| 1 1 11 | 1.4402 | 64.67 | 4 | 357.7 | 10.2 | 141.1 | 36.2 |
| 4 4 −2 | 1.4399 | 64.68 | 4 | 203.8 | 3.3 | 67.6 | 8.3 |
| 4 4 2 | 1.4393 | 64.72 | 4 | 198.6 | 3.1 | 66.4 | 8.0 |
| 0 6 4 | 1.4287 | 65.25 | 4 | 176.5 | 2.4 | 71.9 | 9.3 |
| 2 2 −10 | 1.4280 | 65.29 | 4 | 178.6 | 2.5 | 80.5 | 11.6 |
| 5 0 −4 | 1.4268 | 65.35 | 2 | 244.5 | 2.3 | 88.3 | 7.0 |
| 2 2 10 | 1.4264 | 65.37 | 4 | 177.1 | 2.4 | 79.9 | 11.4 |
| 5 0 4 | 1.4252 | 65.43 | 2 | 246.6 | 2.4 | 90.9 | 7.4 |
| 1 5 −7 | 1.4156 | 65.93 | 4 | 225.3 | 3.9 | 79.3 | 11.1 |
| 2 6 0 | 1.4154 | 65.94 | 4 | 117.5 | 1.1 | 68.1 | 8.2 |
| 1 5 7 | 1.4151 | 65.96 | 4 | 223.9 | 3.8 | 78.7 | 11.0 |
| 2 5 −6 | 1.4113 | 66.16 | 4 | 282.4 | 6.0 | 123.9 | 27.1 |
| 2 5 6 | 1.4103 | 66.21 | 4 | 279.8 | 5.9 | 123.2 | 26.7 |
| 1 4 −9 | 1.3987 | 66.83 | 4 | 188.4 | 2.6 | 90.3 | 14.2 |
| 1 4 9 | 1.3980 | 66.87 | 4 | 187.1 | 2.6 | 90.2 | 14.1 |
| 4 0 −8 | 1.3936 | 67.11 | 2 | 279.1 | 2.9 | 111.6 | 10.8 |
| 4 0 8 | 1.3911 | 67.24 | 2 | 277.1 | 2.8 | 110.3 | 10.5 |
| 5 3 −2 | 1.3434 | 69.98 | 4 | 176.4 | 2.1 | 55.7 | 5.1 |

## Limits

As a test, six supercells were drawn from the harmonic phonons' own distribution of displacements, with zero-point motion. This is the rms force that the harmonic constants miss in them, as a share of the whole, at the first of 100, 300 and 600 K where it passes 40%. The test's supercell is smaller than the phonons', and has harmonic constants of its own. A large share need not shift an element's mean frequency much.

| T (K) | All atoms of S1 | Cl | Ge | Sr |
| --- | --- | --- | --- | --- |
| 600 | 41% | 50% | 37% | 39% |

Texture, absorption, anomalous scattering and diffuse scattering are left out. In S1 41% of the rms force at 600 K isn't harmonic, so its values at that temperature and above are rough. No separate long-range electric term is added to the phonons, so the splitting of longitudinal from transverse optical modes is missing at Γ and rough near it.
